# Thermal expansion and heat capacity: K4CrIr2O8, polymorph S1

The nominal charges in K4CrIr2O8 are K +1, Cr +4, Ir +4 and O -2.

The phonons here are calculated in the learned interatomic potential that was used for the structure search.

A harmonic crystal doesn't expand. A real one does because its frequencies change with strain, so that straining it can lower the phonons' free energy at the cost of some elastic energy. Two routes are taken. The first expands to first order about the static structure, which gives every direction. The second finds the least of the free energy over several volumes, which also gives the bulk modulus against temperature, but it keeps the static shape of the cell at each volume. Neither includes the change of frequency that the phonons' own amplitudes bring.

## Polymorph S1

The structure (C2/m, 30 atoms) was taken from DFT and relaxed again in the learned potential, since phonons need a structure at rest in the forces that are used. Its volume went from 17.652 to 17.874 Å³ per atom, a change of 1.3%, and the furthest that an atom moved within the cell was 0.050 Å. The conventional cell is then a = 10.797, b = 9.515 and c = 10.448 Å, with α = 90.0°, β = 92.3° and γ = 90.0°.

The force constants come from moving each of the 30 atoms of the primitive cell by ±0.02 Å along three axes, in a supercell of 2280 atoms whose shortest repeat is 36.4 Å. On a mesh of 10×10×6 wave vectors, which avoids Γ, the frequencies reach 28.07 THz and average 9.38 THz. The lowest is 0.12 THz, so none is imaginary.

The mesh's modes are spread as follows, per atom of the crystal. Each mode is divided among the elements by their shares of its kinetic energy.

| Frequency (THz) | All | O | K | Cr | Ir |
| --- | --- | --- | --- | --- | --- |
| 0.00 to 0.94 | 0.0447 | 0.0074 | 0.0079 | 0.0023 | 0.0271 |
| 0.94 to 1.87 | 0.1714 | 0.0374 | 0.0430 | 0.0197 | 0.0713 |
| 1.87 to 2.81 | 0.3066 | 0.0609 | 0.1655 | 0.0327 | 0.0475 |
| 2.81 to 3.74 | 0.2590 | 0.0592 | 0.1412 | 0.0106 | 0.0480 |
| 3.74 to 4.68 | 0.3493 | 0.0857 | 0.2064 | 0.0036 | 0.0536 |
| 4.68 to 5.61 | 0.3357 | 0.1019 | 0.1780 | 0.0160 | 0.0398 |
| 5.61 to 6.55 | 0.1567 | 0.0872 | 0.0545 | 0.0085 | 0.0065 |
| 6.55 to 7.49 | 0.0600 | 0.0376 | 0.0009 | 0.0000 | 0.0215 |
| 7.49 to 8.42 | 0.1000 | 0.0659 | 0.0007 | 0.0000 | 0.0333 |
| 8.42 to 9.36 | 0.0412 | 0.0262 | 0.0002 | 0.0000 | 0.0149 |
| 9.36 to 10.29 | 0.0421 | 0.0367 | 0.0001 | 0.0000 | 0.0052 |
| 10.29 to 11.23 | 0.1333 | 0.1320 | 0.0005 | 0.0008 | 0.0000 |
| 11.23 to 12.16 | 0.1486 | 0.1202 | 0.0003 | 0.0280 | 0.0000 |
| 12.16 to 13.10 | 0.0614 | 0.0517 | 0.0001 | 0.0094 | 0.0003 |
| 13.10 to 14.04 | 0.0714 | 0.0682 | 0.0001 | 0.0000 | 0.0031 |
| 14.04 to 14.97 | 0.0926 | 0.0883 | 0.0002 | 0.0000 | 0.0041 |
| 14.97 to 15.91 | 0.0247 | 0.0233 | 0.0000 | 0.0000 | 0.0013 |
| 15.91 to 16.84 | 0.0380 | 0.0344 | 0.0000 | 0.0000 | 0.0036 |
| 16.84 to 17.78 | 0.0790 | 0.0743 | 0.0000 | 0.0000 | 0.0046 |
| 17.78 to 18.71 | 0.0787 | 0.0738 | 0.0000 | 0.0000 | 0.0048 |
| 18.71 to 19.65 | 0.0057 | 0.0052 | 0.0000 | 0.0000 | 0.0005 |
| 19.65 to 20.59 | 0.0120 | 0.0106 | 0.0000 | 0.0000 | 0.0013 |
| 20.59 to 21.52 | 0.0931 | 0.0886 | 0.0000 | 0.0001 | 0.0043 |
| 21.52 to 22.46 | 0.0278 | 0.0244 | 0.0000 | 0.0001 | 0.0033 |
| 22.46 to 23.39 | 0.0004 | 0.0004 | 0.0000 | 0.0000 | 0.0001 |
| 25.26 to 26.20 | 0.0667 | 0.0635 | 0.0000 | 0.0032 | 0.0000 |
| 26.20 to 27.14 | 0.0813 | 0.0563 | 0.0000 | 0.0250 | 0.0000 |
| 27.14 to 28.07 | 0.1187 | 0.0789 | 0.0001 | 0.0397 | 0.0000 |

### Heat capacity and entropy

With x = hν/kT, a mode adds k·x²eˣ/(eˣ − 1)² to the heat capacity, k[x/(eˣ − 1) − ln(1 − e⁻ˣ)] to the entropy, and hν/2 + kT ln(1 − e⁻ˣ) to the free energy. These are averaged over the mesh, and given per atom. The mean square frequency is 147.15 THz², which corresponds to a Debye temperature of (h/k)·√(5⟨ν²⟩/3) = 752 K.

| T (K) | Free energy (meV) | Energy (meV) | Entropy (k) | Cv (k) | Cv (J/(g K)) |
| --- | --- | --- | --- | --- | --- |
| 0 | 58.21 | 58.21 | 0.0000 | 0.0000 | 0.0000 |
| 30 | 58.08 | 58.50 | 0.1619 | 0.3266 | 0.0565 |
| 40 | 57.89 | 58.86 | 0.2819 | 0.5180 | 0.0896 |
| 50 | 57.59 | 59.39 | 0.4178 | 0.7046 | 0.1219 |
| 75 | 56.30 | 61.34 | 0.7805 | 1.0903 | 0.1886 |
| 100 | 54.23 | 64.01 | 1.1348 | 1.3728 | 0.2375 |
| 125 | 51.43 | 67.21 | 1.4656 | 1.5916 | 0.2754 |
| 150 | 47.94 | 70.84 | 1.7720 | 1.7695 | 0.3062 |
| 200 | 39.09 | 79.09 | 2.3209 | 2.0451 | 0.3538 |
| 250 | 28.04 | 88.36 | 2.8001 | 2.2473 | 0.3888 |
| 300 | 15.04 | 98.38 | 3.2239 | 2.3984 | 0.4150 |
| 350 | 0.32 | 108.97 | 3.6025 | 2.5126 | 0.4347 |
| 400 | −15.95 | 120.00 | 3.9440 | 2.5997 | 0.4498 |
| 450 | −33.62 | 131.35 | 4.2542 | 2.6669 | 0.4614 |
| 500 | −52.57 | 142.96 | 4.5381 | 2.7195 | 0.4705 |
| 600 | −93.90 | 166.74 | 5.0410 | 2.7944 | 0.4835 |
| 700 | −139.26 | 191.04 | 5.4757 | 2.8438 | 0.4920 |
| 800 | −188.12 | 215.70 | 5.8578 | 2.8776 | 0.4979 |
| 900 | −240.10 | 240.61 | 6.1982 | 2.9018 | 0.5021 |
| 1000 | −294.85 | 265.70 | 6.5049 | 2.9195 | 0.5051 |

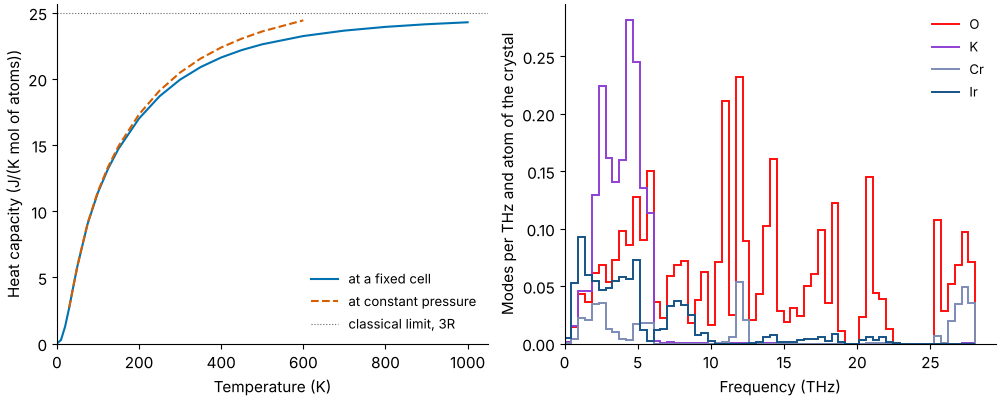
The lattice's heat capacity in S1 (left), and the density of the phonons from which it comes, divided among the elements by their shares of each mode's kinetic energy (right). The curve at constant pressure ends before the strain from warming passes 1.7% in the mean or 3% in one direction.

### Stiffness

The cell was strained by ±0.6% in each of the six Voigt directions, with shears as engineering strains, and its atoms were relaxed each time. x, y and z are the Cartesian axes in which the conventional cell's unit vectors are a = (1.000, 0.000, 0.004), b = (0.000, 1.000, 0.000), c = (−0.044, 0.000, 0.999). Stresses are in GPa, and positive in tension.

| Strain | xx | yy | zz | yz | xz | xy | Energy (meV/atom) | Largest shift (Å) |
| --- | --- | --- | --- | --- | --- | --- | --- | --- |
| +xx | 0.918 | 0.025 | 0.101 | 0.000 | −0.013 | 0.000 | 0.308 | 0.017 |
| −xx | −0.936 | −0.027 | −0.107 | 0.000 | 0.009 | 0.000 | 0.313 | 0.021 |
| +yy | 0.023 | 0.174 | 0.119 | 0.000 | −0.027 | 0.000 | 0.059 | 0.011 |
| −yy | −0.029 | −0.180 | −0.125 | 0.000 | 0.028 | 0.000 | 0.060 | 0.011 |
| +zz | 0.099 | 0.118 | 0.377 | 0.000 | 0.006 | 0.000 | 0.127 | 0.010 |
| −zz | −0.110 | −0.126 | −0.394 | 0.000 | −0.005 | 0.000 | 0.131 | 0.010 |
| +yz | −0.001 | 0.000 | 0.000 | 0.059 | 0.000 | −0.021 | 0.020 | 0.007 |
| −yz | −0.001 | 0.000 | 0.000 | −0.059 | 0.000 | 0.021 | 0.020 | 0.007 |
| +xz | −0.012 | −0.029 | 0.003 | 0.000 | 0.085 | 0.000 | 0.028 | 0.009 |
| −xz | 0.010 | 0.027 | −0.008 | 0.000 | −0.085 | 0.000 | 0.029 | 0.009 |
| +xy | −0.001 | −0.001 | 0.000 | −0.021 | 0.000 | 0.028 | 0.010 | 0.007 |
| −xy | −0.001 | −0.001 | 0.000 | 0.021 | 0.000 | −0.028 | 0.010 | 0.007 |

Each column of the stiffness is the difference between two such stresses over 0.012. So C₁₁ = (0.918 − (−0.936))/0.012 = 154.5 GPa. Making the matrix symmetric and giving it the relaxed structure's symmetry changes no entry by more than 0.1 GPa.

| C (GPa) | xx | yy | zz | yz | xz | xy |
| --- | --- | --- | --- | --- | --- | --- |
| xx | 154.5 | 4.4 | 17.4 | 0.0 | −1.9 | 0.0 |
| yy | 4.4 | 29.4 | 20.3 | 0.0 | −4.6 | 0.0 |
| zz | 17.4 | 20.3 | 64.3 | 0.0 | 0.9 | 0.0 |
| yz | 0.0 | 0.0 | 0.0 | 9.8 | 0.0 | −3.5 |
| xz | −1.9 | −4.6 | 0.9 | 0.0 | 14.2 | 0.0 |
| xy | 0.0 | 0.0 | 0.0 | −3.5 | 0.0 | 4.7 |

Its least eigenvalue is 2.9 GPa, so it resists every strain. Its inverse is the compliance S, and one over the sum of S's upper left nine entries is the static bulk modulus under even pressure, 24.2 GPa.

### Grüneisen parameters

The force constants were calculated again in each of the twelve strained cells. A mode with eigenvector e and angular frequency ω then has γᵢ = −⟨e|∂D/∂εᵢ|e⟩/(2ω²) = −∂ln ω/∂εᵢ, where D is the dynamical matrix, and its volume parameter is the mean of γ along x, y and z. The optical modes at Γ are these. Each tensor is given the relaxed structure's symmetry, since a supercell can have less. Modes within 0.005 THz share their mean. No separate long-range electric term is added to the phonons, so the splitting of longitudinal from transverse optical modes is missing at Γ and rough near it.

| Mode | THz | Mostly | γ xx | γ yy | γ zz | γ volume |
| --- | --- | --- | --- | --- | --- | --- |
| 4 | 1.28 | O 30% | 5.61 | 3.32 | 4.14 | 4.36 |
| 5 | 1.35 | K 29% | −0.79 | −1.25 | −0.76 | −0.94 |
| 6 | 1.57 | K 32% | −2.31 | 1.29 | 0.50 | −0.17 |
| 7 | 1.62 | Ir 72% | −2.99 | 0.73 | 1.17 | −0.36 |
| 8 | 1.97 | O 50% | 0.19 | 0.42 | −0.19 | 0.14 |
| 9 | 2.05 | K 67% | −1.08 | 1.60 | 2.93 | 1.15 |
| 10 | 2.32 | K 55% | 2.51 | 0.35 | 2.64 | 1.83 |
| 11 | 2.43 | K 74% | 3.59 | 0.16 | 4.45 | 2.73 |
| 12 | 2.53 | K 66% | 2.77 | 0.13 | 1.45 | 1.45 |
| 13 | 2.57 | K 56% | 2.79 | 1.58 | 2.45 | 2.28 |
| 14 | 2.60 | Ir 71% | 0.87 | 0.38 | 0.64 | 0.63 |
| 15 | 2.70 | K 35% | 2.15 | 2.53 | 2.57 | 2.42 |
| 16 | 2.80 | K 52% | 0.87 | 0.13 | 1.03 | 0.68 |
| 17 | 2.92 | K 64% | 1.77 | 1.82 | 2.09 | 1.89 |
| 18 | 2.93 | K 61% | 1.41 | 1.05 | 3.49 | 1.98 |
| 19 | 2.96 | K 88% | 2.83 | 1.10 | 3.55 | 2.49 |
| 20 | 2.98 | Ir 54% | 1.41 | 1.35 | 1.45 | 1.40 |
| 21 | 3.21 | K 44% | 0.88 | −0.01 | 0.38 | 0.41 |
| 22 | 3.40 | K 74% | 3.24 | 0.96 | 2.16 | 2.12 |
| 23 | 3.44 | K 70% | 0.15 | 0.98 | 2.37 | 1.16 |
| 24 | 3.90 | Ir 60% | −1.12 | 1.53 | 0.66 | 0.36 |
| 25 | 3.91 | O 50% | 0.75 | 1.94 | 1.21 | 1.30 |
| 26 | 4.08 | K 61% | −0.16 | 1.21 | 2.19 | 1.08 |
| 27 | 4.16 | K 59% | 1.69 | 2.46 | 4.20 | 2.79 |
| 28 | 4.27 | K 49% | −0.43 | 1.97 | 1.41 | 0.98 |
| 29 | 4.29 | K 69% | 2.51 | 2.05 | 4.79 | 3.12 |
| 30 | 4.43 | K 58% | 1.92 | 2.39 | 2.59 | 2.30 |
| 31 | 4.51 | K 91% | 1.23 | 2.23 | 3.23 | 2.23 |
| 32 | 4.55 | K 95% | 1.06 | 1.41 | 2.80 | 1.76 |
| 33 | 4.56 | K 69% | 1.06 | 1.41 | 2.80 | 1.76 |
| 34 | 4.70 | K 55% | 1.74 | 1.82 | 1.80 | 1.79 |
| 35 | 4.72 | K 94% | −0.08 | 1.87 | 0.77 | 0.85 |
| 36 | 5.01 | Ir 43% | −0.49 | 0.71 | 1.61 | 0.61 |
| 37 | 5.01 | K 48% | −0.49 | 0.71 | 1.61 | 0.61 |
| 38 | 5.01 | K 46% | −0.49 | 0.71 | 1.61 | 0.61 |
| 39 | 5.03 | K 66% | 1.41 | 1.71 | 2.87 | 2.00 |
| 40 | 5.08 | K 51% | 0.46 | 2.70 | 2.53 | 1.90 |
| 41 | 5.16 | O 39% | 0.64 | 2.03 | 1.26 | 1.31 |
| 42 | 5.21 | K 48% | 1.38 | 2.63 | 3.91 | 2.64 |
| 43 | 5.31 | K 53% | 0.49 | 2.06 | 1.95 | 1.50 |
| 44 | 5.49 | O 44% | 0.64 | 1.24 | 1.12 | 1.00 |
| 45 | 5.66 | O 82% | −0.06 | 2.56 | 1.23 | 1.24 |
| 46 | 5.68 | K 52% | 1.60 | 1.29 | 2.28 | 1.72 |
| 47 | 5.82 | O 65% | 0.04 | 2.88 | 1.20 | 1.37 |
| 48 | 5.84 | K 53% | 1.56 | 1.37 | 2.24 | 1.72 |
| 49 | 6.31 | O 64% | −1.47 | 1.43 | 0.97 | 0.31 |
| 50 | 6.96 | Ir 88% | 4.43 | −0.05 | 0.15 | 1.51 |
| 51 | 7.39 | O 99% | −0.57 | 0.80 | 0.42 | 0.22 |
| 52 | 7.85 | O 54% | −1.14 | 0.37 | 0.38 | −0.13 |
| 53 | 8.21 | O 98% | −0.40 | 0.45 | 0.23 | 0.09 |
| 54 | 8.66 | Ir 63% | 0.44 | 0.56 | 0.36 | 0.45 |
| 55 | 8.88 | O 88% | 0.74 | 0.48 | 0.07 | 0.43 |
| 56 | 9.78 | O 88% | 0.01 | 0.48 | 0.21 | 0.23 |
| 57 | 10.65 | O 99% | 0.08 | 0.52 | 0.23 | 0.28 |
| 58 | 10.89 | O 99% | 0.21 | 0.29 | 0.58 | 0.36 |
| 59 | 10.96 | O 98% | 0.22 | 0.28 | 0.49 | 0.33 |
| 60 | 11.03 | O 99% | 0.16 | 0.46 | 0.18 | 0.27 |
| 61 | 11.62 | O 81% | −0.07 | 0.01 | 0.22 | 0.06 |
| 62 | 12.00 | O 80% | 0.16 | 0.13 | 0.34 | 0.21 |
| 63 | 12.08 | O 80% | 0.06 | 0.10 | 0.18 | 0.11 |
| 64 | 12.09 | O 80% | 0.03 | 0.30 | 0.18 | 0.17 |
| 65 | 12.15 | O 83% | 0.07 | 0.33 | 0.20 | 0.20 |
| 66 | 12.28 | O 81% | 0.16 | 0.15 | 0.31 | 0.21 |
| 67 | 12.97 | O 97% | 1.83 | 0.22 | 0.36 | 0.80 |
| 68 | 13.62 | O 98% | 2.06 | 0.17 | 0.64 | 0.96 |
| 69 | 13.92 | O 90% | 1.31 | 0.02 | 0.40 | 0.58 |
| 70 | 14.38 | O 97% | 0.94 | 0.07 | 0.37 | 0.46 |
| 71 | 14.44 | O 98% | 1.82 | 0.12 | 0.32 | 0.75 |
| 72 | 15.85 | O 99% | 2.48 | −0.01 | 0.56 | 1.01 |
| 73 | 16.18 | O 83% | 1.92 | 0.05 | 0.42 | 0.80 |
| 74 | 17.23 | O 94% | 1.77 | 0.08 | 0.31 | 0.72 |
| 75 | 17.62 | O 94% | 1.07 | 0.10 | 0.44 | 0.54 |
| 76 | 17.88 | O 93% | 1.09 | 0.15 | 0.46 | 0.57 |
| 77 | 18.40 | O 96% | 2.01 | 0.03 | 0.28 | 0.77 |
| 78 | 18.69 | O 91% | 1.85 | 0.04 | 0.23 | 0.71 |
| 79 | 20.35 | O 89% | 0.92 | −0.05 | 0.43 | 0.43 |
| 80 | 20.76 | O 98% | 0.29 | −0.07 | 0.43 | 0.22 |
| 81 | 21.57 | O 99% | 0.35 | −0.03 | 0.37 | 0.23 |
| 82 | 22.02 | O 87% | 0.91 | −0.03 | 0.30 | 0.39 |
| 83 | 25.53 | O 91% | 0.05 | 0.02 | −0.02 | 0.02 |
| 84 | 25.71 | O 98% | 0.11 | 0.04 | 0.10 | 0.08 |
| 85 | 26.49 | O 74% | 0.03 | 0.10 | 0.24 | 0.12 |
| 86 | 26.85 | O 68% | 0.10 | −0.01 | 0.08 | 0.05 |
| 87 | 27.03 | O 66% | 0.13 | 0.06 | 0.32 | 0.17 |
| 88 | 27.33 | O 66% | 0.06 | 0.12 | 0.24 | 0.14 |
| 89 | 27.60 | O 66% | 0.06 | 0.14 | 0.23 | 0.14 |
| 90 | 27.74 | O 67% | 0.18 | 0.13 | 0.23 | 0.18 |

Over the whole mesh, with the branches numbered by frequency at each wave vector:

| Branch | Range (THz) | Mean γ | Its standard deviation | Heat capacity at 300 K (k) | Mostly |
| --- | --- | --- | --- | --- | --- |
| 1 | 0.12 to 0.99 | 0.19 | 1.51 | 0.999 | Ir 62% |
| 2 | 0.21 to 1.27 | 1.08 | 0.77 | 0.998 | Ir 53% |
| 3 | 0.39 to 1.36 | 0.98 | 0.96 | 0.997 | Ir 48% |
| 4 | 1.07 to 1.49 | 1.67 | 1.21 | 0.996 | Ir 38% |
| 5 | 1.21 to 1.75 | 1.56 | 1.15 | 0.995 | Ir 41% |
| 6 | 1.32 to 1.95 | 1.54 | 1.01 | 0.994 | Ir 35% |
| 7 | 1.47 to 2.08 | 1.51 | 1.21 | 0.993 | K 33% |
| 8 | 1.70 to 2.15 | 1.76 | 0.92 | 0.991 | K 47% |
| 9 | 1.94 to 2.37 | 1.58 | 0.65 | 0.990 | K 49% |
| 10 | 2.09 to 2.46 | 1.57 | 0.62 | 0.989 | K 48% |
| 11 | 2.18 to 2.54 | 1.58 | 0.54 | 0.988 | K 50% |
| 12 | 2.27 to 2.60 | 1.67 | 0.51 | 0.987 | K 55% |
| 13 | 2.41 to 2.69 | 1.75 | 0.39 | 0.986 | K 64% |
| 14 | 2.45 to 2.73 | 1.74 | 0.41 | 0.985 | K 59% |
| 15 | 2.57 to 2.80 | 1.67 | 0.37 | 0.985 | K 60% |
| 16 | 2.68 to 2.92 | 1.47 | 0.38 | 0.984 | K 65% |
| 17 | 2.77 to 3.02 | 1.43 | 0.35 | 0.982 | K 64% |
| 18 | 2.87 to 3.15 | 1.38 | 0.30 | 0.981 | K 57% |
| 19 | 2.99 to 3.32 | 1.43 | 0.30 | 0.979 | K 57% |
| 20 | 3.02 to 3.48 | 1.36 | 0.33 | 0.977 | K 54% |
| 21 | 3.13 to 3.65 | 1.24 | 0.35 | 0.976 | K 51% |
| 22 | 3.22 to 3.77 | 1.28 | 0.27 | 0.974 | K 53% |
| 23 | 3.39 to 3.81 | 1.23 | 0.34 | 0.973 | K 53% |
| 24 | 3.59 to 3.94 | 0.99 | 0.44 | 0.971 | K 39% |
| 25 | 3.70 to 4.03 | 1.20 | 0.29 | 0.969 | K 43% |
| 26 | 3.83 to 4.14 | 1.38 | 0.35 | 0.967 | K 49% |
| 27 | 3.93 to 4.25 | 1.54 | 0.49 | 0.965 | K 55% |
| 28 | 3.97 to 4.31 | 1.58 | 0.41 | 0.964 | K 60% |
| 29 | 4.12 to 4.36 | 1.79 | 0.47 | 0.962 | K 63% |
| 30 | 4.21 to 4.45 | 1.77 | 0.37 | 0.961 | K 67% |
| 31 | 4.33 to 4.54 | 1.80 | 0.41 | 0.959 | K 65% |
| 32 | 4.38 to 4.58 | 2.03 | 0.37 | 0.958 | K 70% |
| 33 | 4.47 to 4.65 | 1.86 | 0.36 | 0.957 | K 67% |
| 34 | 4.53 to 4.80 | 1.67 | 0.32 | 0.955 | K 63% |
| 35 | 4.60 to 4.90 | 1.44 | 0.43 | 0.953 | K 57% |
| 36 | 4.69 to 5.00 | 1.30 | 0.55 | 0.952 | K 49% |
| 37 | 4.79 to 5.02 | 1.39 | 0.45 | 0.950 | K 52% |
| 38 | 4.87 to 5.06 | 1.50 | 0.39 | 0.949 | K 55% |
| 39 | 4.92 to 5.12 | 1.50 | 0.31 | 0.948 | K 50% |
| 40 | 4.99 to 5.17 | 1.66 | 0.32 | 0.947 | K 51% |
| 41 | 5.06 to 5.28 | 1.91 | 0.36 | 0.945 | K 54% |
| 42 | 5.13 to 5.29 | 2.08 | 0.28 | 0.944 | K 54% |
| 43 | 5.21 to 5.42 | 1.56 | 0.46 | 0.942 | K 51% |
| 44 | 5.30 to 5.55 | 1.42 | 0.23 | 0.940 | K 55% |
| 45 | 5.63 to 5.72 | 1.45 | 0.10 | 0.934 | O 60% |
| 46 | 5.68 to 5.79 | 1.59 | 0.10 | 0.933 | O 49% |
| 47 | 5.74 to 5.85 | 1.49 | 0.10 | 0.931 | O 52% |
| 48 | 5.77 to 6.01 | 1.40 | 0.10 | 0.929 | O 50% |
| 49 | 6.25 to 6.83 | 0.17 | 0.22 | 0.917 | O 72% |
| 50 | 6.89 to 7.40 | 0.58 | 0.70 | 0.897 | Ir 56% |
| 51 | 7.26 to 7.84 | 0.32 | 0.28 | 0.887 | O 80% |
| 52 | 7.56 to 7.91 | 0.11 | 0.37 | 0.882 | O 64% |
| 53 | 7.98 to 8.27 | 0.19 | 0.15 | 0.870 | O 90% |
| 54 | 8.02 to 8.67 | 0.54 | 0.05 | 0.863 | Ir 71% |
| 55 | 8.81 to 9.52 | 0.36 | 0.06 | 0.838 | O 84% |
| 56 | 9.57 to 9.93 | 0.25 | 0.02 | 0.820 | O 88% |
| 57 | 10.65 to 10.75 | 0.26 | 0.01 | 0.788 | O 99% |
| 58 | 10.78 to 10.89 | 0.32 | 0.02 | 0.783 | O 99% |
| 59 | 10.79 to 10.99 | 0.30 | 0.02 | 0.781 | O 99% |
| 60 | 10.99 to 11.12 | 0.35 | 0.03 | 0.776 | O 99% |
| 61 | 11.62 to 11.75 | 0.07 | 0.01 | 0.753 | O 80% |
| 62 | 11.95 to 12.03 | 0.14 | 0.03 | 0.743 | O 81% |
| 63 | 12.01 to 12.07 | 0.18 | 0.02 | 0.741 | O 81% |
| 64 | 12.06 to 12.15 | 0.19 | 0.01 | 0.739 | O 81% |
| 65 | 12.14 to 12.21 | 0.19 | 0.01 | 0.736 | O 82% |
| 66 | 12.18 to 12.28 | 0.20 | 0.01 | 0.733 | O 81% |
| 67 | 12.97 to 13.81 | 0.81 | 0.01 | 0.695 | O 97% |
| 68 | 13.47 to 14.08 | 0.89 | 0.09 | 0.676 | O 97% |
| 69 | 13.92 to 14.18 | 0.59 | 0.05 | 0.668 | O 92% |
| 70 | 14.18 to 14.39 | 0.59 | 0.15 | 0.658 | O 96% |
| 71 | 14.25 to 14.56 | 0.71 | 0.16 | 0.654 | O 96% |
| 72 | 14.63 to 15.96 | 0.99 | 0.01 | 0.618 | O 95% |
| 73 | 16.19 to 16.80 | 0.78 | 0.03 | 0.577 | O 90% |
| 74 | 16.81 to 17.22 | 0.70 | 0.02 | 0.557 | O 94% |
| 75 | 17.54 to 17.71 | 0.56 | 0.03 | 0.536 | O 94% |
| 76 | 17.71 to 17.90 | 0.56 | 0.01 | 0.530 | O 94% |
| 77 | 18.39 to 18.58 | 0.76 | 0.01 | 0.506 | O 95% |
| 78 | 18.59 to 18.75 | 0.72 | 0.01 | 0.499 | O 92% |
| 79 | 20.34 to 20.92 | 0.35 | 0.10 | 0.432 | O 92% |
| 80 | 20.74 to 21.19 | 0.25 | 0.05 | 0.425 | O 97% |
| 81 | 20.86 to 21.47 | 0.29 | 0.08 | 0.419 | O 95% |
| 82 | 21.33 to 22.55 | 0.40 | 0.01 | 0.395 | O 88% |
| 83 | 25.49 to 25.65 | 0.02 | 0.02 | 0.289 | O 92% |
| 84 | 25.71 to 25.76 | 0.08 | 0.00 | 0.286 | O 98% |
| 85 | 26.25 to 26.65 | 0.10 | 0.01 | 0.267 | O 73% |
| 86 | 26.81 to 27.08 | 0.12 | 0.04 | 0.256 | O 67% |
| 87 | 27.02 to 27.29 | 0.14 | 0.02 | 0.252 | O 66% |
| 88 | 27.25 to 27.54 | 0.14 | 0.02 | 0.245 | O 66% |
| 89 | 27.48 to 27.72 | 0.16 | 0.03 | 0.242 | O 66% |
| 90 | 27.72 to 28.07 | 0.14 | 0.01 | 0.234 | O 67% |

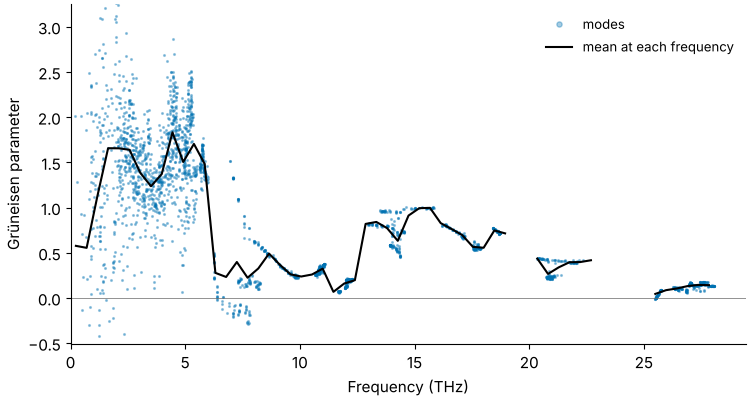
The volume Grüneisen parameters of 2,500 modes of S1 picked at random from the mesh, of which 30 lie outside the plot. A positive one softens as the crystal swells. Modes with a negative one hold 3.1% of the heat capacity at 300 K.

### Expansion to first order

Warming at a fixed cell builds up a thermal pressure, positive in compression, whose slope with temperature is Σ c·γᵢ/V over the modes, where c is a mode's heat capacity. Letting the cell yield turns that into α = S·Σ c·γ/V. At 300 K, Cv = 2.3984 k per atom and V = 17.874 Å³ per atom, so Cv/V = 1.8527 MPa/K.

| Direction | γ, weighted by heat capacity | Thermal pressure's slope (MPa/K) | α (10⁻⁶/K) |
| --- | --- | --- | --- |
| xx | 0.861 | 1.596 | 6.34 |
| yy | 1.049 | 1.943 | 49.12 |
| zz | 1.404 | 2.601 | 23.21 |
| yz | 0.000 | 0.000 | 0.00 |
| xz | −0.113 | −0.209 | 0.55 |
| xy | 0.000 | 0.000 | 0.00 |

The first three add up to a volume coefficient of 78.7×10⁻⁶/K, and the shears are engineering strains. The tensor's principal values are 6.3, 23.2, 49.1×10⁻⁶/K. Zero-point motion alone swells the static cell by 1.02% in volume. The heat capacity at constant pressure adds T·V·α·C·α, which is 0.0644 k per atom at 300 K.

| T (K) | γ = αBV/Cv | α along a (10⁻⁶/K) | along b | along c | α volume | Volume over the static one (%) | Cp (J/(K mol of atoms)) |
| --- | --- | --- | --- | --- | --- | --- | --- |
| 30 | 1.364 | 1.05 | 10.21 | 2.85 | 14.22 | 1.032 | 2.717 |
| 40 | 1.352 | 1.73 | 14.78 | 5.77 | 22.35 | 1.050 | 4.313 |
| 50 | 1.351 | 2.26 | 19.44 | 8.63 | 30.39 | 1.077 | 5.872 |
| 75 | 1.337 | 3.11 | 29.43 | 13.96 | 46.53 | 1.174 | 9.112 |
| 100 | 1.298 | 3.64 | 36.17 | 17.02 | 56.86 | 1.304 | 11.508 |
| 125 | 1.250 | 4.08 | 40.51 | 18.86 | 63.50 | 1.455 | 13.380 |
| 150 | 1.203 | 4.50 | 43.35 | 20.07 | 67.98 | 1.620 | 14.914 |
| 200 | 1.126 | 5.27 | 46.58 | 21.59 | 73.50 | 1.975 | 17.316 |
| 250 | 1.069 | 5.88 | 48.21 | 22.53 | 76.67 | 2.351 | 19.109 |
| 300 | 1.027 | 6.34 | 49.12 | 23.16 | 78.67 | 2.740 | 20.477 |
| 350 | 0.997 | 6.68 | 49.67 | 23.60 | 80.01 | 3.137 | 21.537 |
| 400 | 0.975 | 6.94 | 50.03 | 23.93 | 80.95 | 3.539 | 22.370 |
| 450 | 0.959 | 7.13 | 50.28 | 24.17 | 81.63 | 3.946 | 23.038 |
| 500 | 0.946 | 7.27 | 50.45 | 24.36 | 82.13 | 4.355 | 23.583 |
| 600 | 0.928 | 7.48 | 50.68 | 24.62 | 82.82 | 5.180 | 24.421 |

Under 30 K the mesh is too coarse for the few modes that count. By 700 K the strain from warming has passed 1.7% in the mean or 3% in one direction, and a theory of first order gives no value.

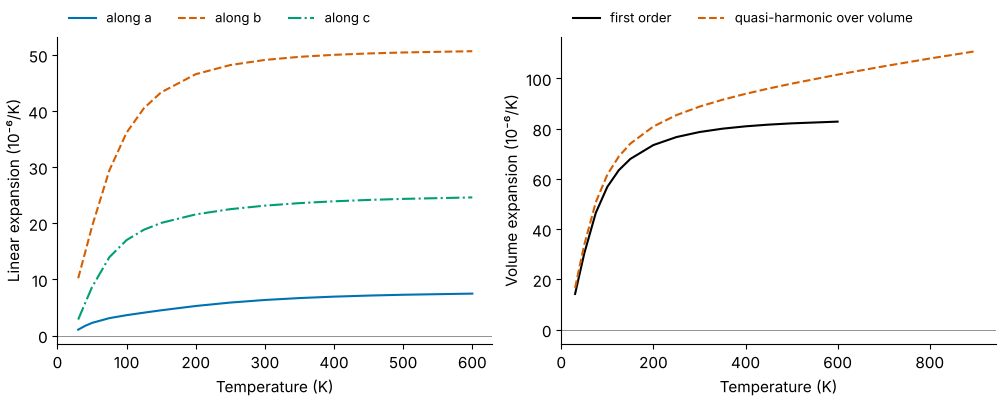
The coefficients of thermal expansion of S1, along the conventional cell's axes to first order (left) and of its volume (right). The first-order curves end before the strain from warming passes 1.7% in the mean or 3% in one direction. The quasi-harmonic curve ends where its least free energy leaves the volumes in the fit, or at 1,000 K.

### The quasi-harmonic approximation over volume

At each of these volumes the cell's shape and the atoms were relaxed in the static potential, and the phonons were calculated again. Energies are in meV per atom, the static one being measured from the static minimum.

| Change (%) | Volume (Å³/atom) | Static energy | Static pressure (GPa) | Lowest mode (THz) | Mean (THz) | Phonons' free energy at 0 K | 300 K | 600 K | 900 K | In the fit |
| --- | --- | --- | --- | --- | --- | --- | --- | --- | --- | --- |
| −3.5 | 17.248 | 1.79 | 0.952 | 0.11 | 9.547 | 59.22 | 17.68 | −88.93 | −232.73 | yes |
| −2.0 | 17.516 | 0.57 | 0.518 | 0.11 | 9.475 | 58.78 | 16.53 | −91.09 | −235.92 | yes |
| −1.0 | 17.695 | 0.14 | 0.251 | 0.11 | 9.428 | 58.49 | 15.78 | −92.50 | −238.01 | yes |
| 0.0 | 17.874 | 0.00 | 0.000 | 0.12 | 9.383 | 58.21 | 15.04 | −93.90 | −240.09 | yes |
| 1.0 | 18.053 | 0.13 | −0.234 | 0.11 | 9.340 | 57.94 | 14.31 | −95.28 | −242.14 | yes |
| 2.0 | 18.231 | 0.52 | −0.452 | 0.12 | 9.297 | 57.68 | 13.56 | −96.70 | −244.25 | yes |
| 3.5 | 18.499 | 1.53 | −0.748 | 0.12 | 9.235 | 57.29 | 12.42 | −98.87 | −247.48 | yes |
| 5.0 | 18.768 | 3.00 | −1.002 | 0.12 | 9.178 | 56.93 | 11.30 | −101.02 | −250.67 | yes |
| 7.0 | 19.125 | 5.58 | −1.305 | 0.10 | 9.109 | 56.51 | 9.96 | −103.59 | −254.48 | yes |
| 9.5 | 19.572 | 9.66 | −1.603 | 0.10 | 9.037 | 56.06 | 8.53 | −106.31 | −258.53 | yes |

The static energy is fitted by a third-order Birch–Murnaghan curve, which gives the calculated pressures within 0.02 GPa, and the phonons' free energy by a parabola, which misses it at 300 K by at most 0.092 meV per atom. Their sum F is least at the equilibrium volume. There B = V·∂²F/∂V², α = (∂s/∂V)/B with s the entropy, and Cp = Cv + T·V·B·α².

| T (K) | Volume (Å³/atom) | B (GPa) | α volume (10⁻⁶/K) | The same to first order | Cp (J/(K mol of atoms)) |
| --- | --- | --- | --- | --- | --- |
| 0 | 18.0540 | 23.5 | 0.0 | 0.0 | 0.000 |
| 50 | 18.0662 | 23.4 | 33.9 | 30.4 | 5.989 |
| 75 | 18.0859 | 23.2 | 50.8 | 46.5 | 9.238 |
| 100 | 18.1115 | 23.0 | 61.7 | 56.9 | 11.624 |
| 125 | 18.1411 | 22.7 | 69.0 | 63.5 | 13.485 |
| 150 | 18.1736 | 22.5 | 74.1 | 68.0 | 15.011 |
| 200 | 18.2445 | 22.0 | 80.9 | 73.5 | 17.405 |
| 250 | 18.3206 | 21.6 | 85.4 | 76.7 | 19.195 |
| 300 | 18.4008 | 21.1 | 88.8 | 78.7 | 20.564 |
| 350 | 18.4838 | 20.6 | 91.5 | 80.0 | 21.627 |
| 400 | 18.5698 | 20.1 | 93.9 | 80.9 | 22.467 |
| 450 | 18.6581 | 19.7 | 96.0 | 81.6 | 23.143 |
| 500 | 18.7487 | 19.2 | 97.9 | 82.1 | 23.700 |
| 600 | 18.9370 | 18.3 | 101.5 | 82.8 | 24.567 |
| 700 | 19.1333 | 17.4 | 104.8 | none | 25.227 |
| 800 | 19.3378 | 16.6 | 107.9 | none | 25.761 |
| 900 | 19.5504 | 15.8 | 110.9 | none | 26.216 |

By 1000 K the least free energy has left the volumes in the fit, and no value is given.

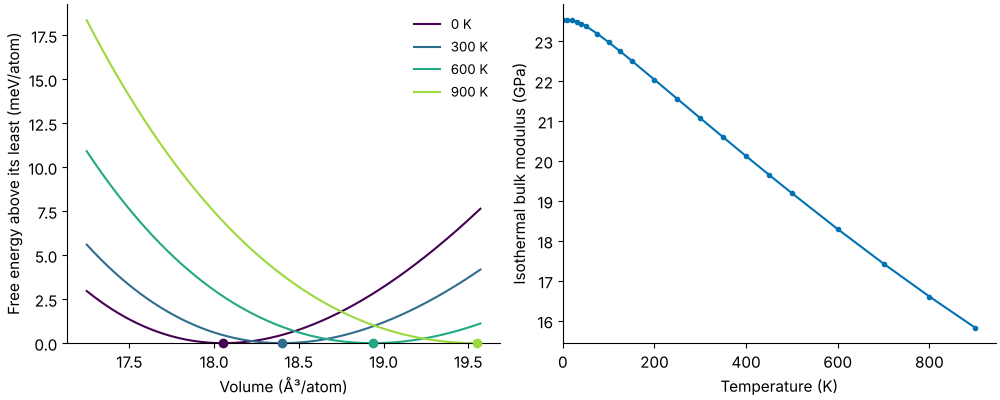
The fitted quasi-harmonic free energy of S1 against volume, each curve measured from its own lowest value, with a dot on each minimum that lies inside the range (left). The bulk modulus is the curvature at the minimum (right).

### Error bars

The first-order calculation was repeated with a supercell of 1110 atoms, a mesh of 6×6×4 and strains of ±1.0%. Its lowest mode is 0.18 THz. At 300 K the two runs give the following.

| Run | α along a (10⁻⁶/K) | along b | along c | α volume | γ = αBV/Cv | Static B (GPa) | Cp (J/(K mol of atoms)) | Entropy (J/(K mol of atoms)) |
| --- | --- | --- | --- | --- | --- | --- | --- | --- |
| Main | 6.34 | 49.12 | 23.16 | 78.67 | 1.03 | 24.20 | 20.48 | 26.80 |
| Repeated | 6.38 | 49.04 | 22.31 | 77.74 | 1.02 | 24.23 | 20.46 | 26.81 |

The fit over volume was repeated without an outer volume.

| Fit | B (GPa) | α volume (10⁻⁶/K) |
| --- | --- | --- |
| All volumes | 21.07 | 88.79 |
| Without the smallest | 21.41 | 88.13 |
| Without the largest | 20.27 | 94.90 |

The potential was tested against r²SCAN+rVV10 (with parallel spins, and U = 2.10 eV on Ir, from the calculation of U) in a cell of 30 atoms of S1, at rest and with every atom moved at random by about 0.06 Å along each axis, one way and then the opposite way. The part of the forces that changes sign is harmonic, and the part that keeps its sign is anharmonic.

| Part | DFT's rms force (eV/Å) | The potential's over DFT's, by least squares | Rms miss |
| --- | --- | --- | --- |
| Harmonic | 2.2298 | 0.99 | 5% |
| Anharmonic | 0.7639 | 0.97 | 13% |

Scaling each set of constants to match DFT gives a further row. The expansion goes as the cubic constants over the square of the harmonic ones, γ as their plain ratio, B as the harmonic ones, and the entropy as −1.5R times their logarithm.

| Value | Source | Arithmetic | Change |
| --- | --- | --- | --- |
| Volume expansion, first order (10⁻⁶/K) | supercell, mesh and strain | 77.74 − 78.67 | −0.93 |
| Volume expansion, first order (10⁻⁶/K) | the two theories | 88.79 − 78.67 | 10.12 |
| Volume expansion, first order (10⁻⁶/K) | the potential against DFT | 78.67 × (0.99²/0.97 − 1) | 0.82 |
| Volume expansion, quasi-harmonic over volume (10⁻⁶/K) | the two theories | 78.67 − 88.79 | −10.12 |
| Volume expansion, quasi-harmonic over volume (10⁻⁶/K) | the fit's range | 94.90 − 88.79 | 6.11 |
| Volume expansion, quasi-harmonic over volume (10⁻⁶/K) | the potential against DFT | 88.79 × (0.99²/0.97 − 1) | 0.92 |
| Grüneisen parameter, αBV/Cv | supercell, mesh and strain | 1.02 − 1.03 | −0.01 |
| Grüneisen parameter, αBV/Cv | the two theories | 10.12 × 0.0131, which is BV/Cv in 10⁶ K | 0.13 |
| Grüneisen parameter, αBV/Cv | the potential against DFT | 1.03 × (0.99/0.97 − 1) | 0.02 |
| Cp (J/(K mol of atoms)) | supercell, mesh and strain | 20.46 − 20.48 | −0.02 |
| Cp (J/(K mol of atoms)) | the expansion's bar | 2 × 10.20/78.67 × 0.54, which is Cp − Cv | 0.14 |
| Vibrational entropy (J/(K mol of atoms)) | supercell, mesh and strain | 26.81 − 26.80 | 0.01 |
| Vibrational entropy (J/(K mol of atoms)) | the potential against DFT | 1.5R × ln 0.99 | −0.13 |
| Static bulk modulus (GPa) | supercell, mesh and strain | 24.23 − 24.20 | 0.03 |
| Static bulk modulus (GPa) | the potential against DFT | 24.20 × (1/0.99 − 1) | 0.24 |
| Bulk modulus, quasi-harmonic over volume (GPa) | the fit's range | 20.27 − 21.07 | −0.80 |
| Bulk modulus, quasi-harmonic over volume (GPa) | the potential against DFT | 21.07 × (1/0.99 − 1) | 0.21 |

A value's bar is the root of the sum of the squares of its changes, and at least one in the last place that is printed.

## The polymorph's values

| At 300 K | Value | Error bar | The bar covers |
| --- | --- | --- | --- |
| Volume expansion, first order (10⁻⁶/K) | 78.7 | ±10.2 | supercell, mesh and strain; the two theories; the potential against DFT |
| Volume expansion, quasi-harmonic over volume (10⁻⁶/K) | 88.8 | ±11.9 | the two theories; the fit's range; the potential against DFT |
| Grüneisen parameter, αBV/Cv | 1.03 | ±0.13 | supercell, mesh and strain; the two theories; the potential against DFT |
| Cp (J/(K mol of atoms)) | 20.48 | ±0.14 | supercell, mesh and strain; the expansion's bar |
| Vibrational entropy (J/(K mol of atoms)) | 26.80 | ±0.13 | supercell, mesh and strain; the potential against DFT |
| Static bulk modulus (GPa) | 24.2 | ±0.2 | supercell, mesh and strain; the potential against DFT |
| Bulk modulus, quasi-harmonic over volume (GPa) | 21.1 | ±0.8 | the fit's range; the potential against DFT |
| Cp (J/(g K)) | 0.426 | ±0.003 | supercell, mesh and strain; the expansion's bar |
| Debye temperature of the hot limit, from the mean square frequency (K) | 752 | not calculated | nothing |

The linear expansion of S1 at 300 K, to first order and in 10⁻⁶/K, is:

| Run | Along a | Along b | Along c | Least principal value | Middle | Greatest |
| --- | --- | --- | --- | --- | --- | --- |
| Main | 6.3 | 49.1 | 23.2 | 6.3 | 23.2 | 49.1 |
| Repeated with other settings | 6.4 | 49.0 | 22.3 | 6.4 | 22.3 | 49.0 |

As a test, six supercells were drawn from the harmonic phonons' own distribution of displacements, with zero-point motion. This is the rms force that the harmonic constants miss in them, as a share of the whole, at the first of 100, 300 and 600 K where it passes 40%. The test's supercell is smaller than the phonons', and has harmonic constants of its own. A large share need not shift an element's mean frequency much.

| T (K) | All atoms of S1 | O | K | Cr | Ir |
| --- | --- | --- | --- | --- | --- |
| 300 | 25% | 28% | 43% | 20% | 21% |

No bar covers anharmonicity beyond the quasi-harmonic level or the functional's error. The test against DFT enters only as overall ratios of the forces in a fixed cell, and strains nothing, so the potential's error can be far over these bars, most of all in the bulk modulus. The potential has no spins, so magnetic order, its heat capacity and its coupling to the lattice are left out. For K in S1 43% of the rms force isn't harmonic at 300 K, so that element's motion is rough from there. No separate long-range electric term is added to the phonons, so the splitting of longitudinal from transverse optical modes is missing at Γ and rough near it. Values above room temperature assume that the phase survives.


The route over volume fits a parabola to the phonons' free energy and entropy. On the same volumes, other polynomials give:
| T (K) | Fit | Volume expansion (10⁻⁶/K) | Bulk modulus (GPa) |
| --- | --- | --- | --- |
| 600 | Parabola, as above | 101.5 | 18.3 |
| 600 | Cubic | 85.5 | 21.8 |
| 600 | Quartic | 84.0 | 22.7 |
So these quasi-harmonic values hang on the fit's order, which no bar covers. The higher orders also follow the noise more, so they
  don't replace the parabola's.